# Thermal conductivity of the lattice: Tl4Bi3Sb13, polymorph F2 (part 1 of 2)

Tl4Bi3Sb13 is treated as an alloy, with no charges.

The phonons here are calculated in the learned interatomic potential that was used for the structure search.

Phonons carry heat in two ways. Each mode travels as a particle until it is scattered, which gives κ = Σ c·v·v·τ/V from its heat capacity c, group velocity v and lifetime τ. Where branches lie closer together than their widths, heat also passes between them like a wave. That second part, the coherence, comes from the terms of the Green–Kubo formula that join two different branches at one wave vector, each weighted by a Lorentzian of their difference in frequency with the sum of their widths. It is negligible in simple crystals, but its share grows with temperature, and it can dominate in large or soft cells. Both need the modes' widths, and so the cubic part of the energy.

Polymorph F2 is an ensemble of orderings. The values are for ordering F2-184 (Cm, 60 atoms) and ordering F2-48 (Cm, 60 atoms), which stand for 58% and 41% of its weight at 300 K, each for itself and for any uncalculated orderings that are assigned to it. Its values are their averages with those weights, scaled to add up to one, at every temperature, and a spread is their weighted standard deviation. Each is a periodic ordering, so disorder within a crystal isn't included.

## Ordering F2-184

The structure (60 atoms in the primitive cell) is at rest in the potential, and its harmonic constants come from a supercell of 1200 atoms.

### How anharmonic it is

Six supercells were drawn at each temperature from the harmonic phonons' own distribution of displacements, with zero-point motion and without modes under 0.3 THz. The measure is the rms of the force that the harmonic constants miss, over the rms of the whole force. The test's supercell is smaller than the phonons', and has harmonic constants of its own. Perturbation theory is taken here to be rough where that passes 0.4.

| T (K) | All atoms | Sb | Tl | Bi |
| --- | --- | --- | --- | --- |
| 100 | 0.179 | 0.164 | 0.252 | 0.199 |
| 300 | 0.304 | 0.277 | 0.421 | 0.326 |
| 600 | 0.452 | 0.390 | 0.605 | 0.515 |

### Third-order force constants

Each atom of the primitive cell was moved by ±0.03 Å along each axis, together with each atom within 6.59 Å of it, in a supercell of 300 atoms. That took 75,312 supercells. From the force F on a third atom, Φ = −[F(+,+) − F(+,−) − F(−,+) + F(−,−)]/(4h²), where h is the step. The constants were kept for the 35,466 ordered sets of three atoms, the first in the primitive cell, that all lie within that range of one another. They should not depend on the order of the three, and averaging over the orders changed them by 2.04%. They should also sum to zero over any one atom, since moving the whole crystal costs nothing. The cut-off breaks that rule slightly, and restoring it changed them by 3.29%.

### Widths

A mode decays into two others, or merges with one, at a rate given by the golden rule, and its width is that rate over 2π. The sum runs over a mesh of 78 wave vectors, of which 28 are distinct, with tetrahedra for the conservation of energy. Natural isotopes add a width that doesn't depend on temperature. Widths here are full widths in THz, and a lifetime is τ = 1/(2π × width). These are the optical modes at Γ. The rule fails for a mode that is wider than its frequency, and overstates the isotopes' width in a flat branch.

| Mode | THz | Width at 100 K | 300 K | 600 K | From isotopes | Lifetime at 300 K (ps) |
| --- | --- | --- | --- | --- | --- | --- |
| 4 | 0.24 | 0.0364 | 0.1105 | 0.2212 | 0.0000 | 1.44 |
| 5 | 0.37 | 0.0161 | 0.0491 | 0.0983 | 0.0000 | 3.24 |
| 6 | 0.38 | 0.0103 | 0.0318 | 0.0637 | 0.0000 | 5.01 |
| 7 | 0.40 | 0.0101 | 0.0309 | 0.0620 | 0.0000 | 5.14 |
| 8 | 0.43 | 0.0094 | 0.0290 | 0.0583 | 0.0000 | 5.48 |
| 9 | 0.56 | 0.0081 | 0.0247 | 0.0494 | 0.0000 | 6.45 |
| 10 | 0.59 | 0.0658 | 0.1987 | 0.3977 | 0.0000 | 0.801 |
| 11 | 0.60 | 0.0361 | 0.1101 | 0.2206 | 0.0000 | 1.44 |
| 12 | 0.66 | 0.0389 | 0.1182 | 0.2366 | 0.0000 | 1.35 |
| 13 | 0.66 | 0.0410 | 0.1245 | 0.2494 | 0.0000 | 1.28 |
| 14 | 0.66 | 0.0578 | 0.1752 | 0.3507 | 0.0000 | 0.909 |
| 15 | 0.70 | 0.0262 | 0.0800 | 0.1602 | 0.0000 | 1.99 |
| 16 | 0.71 | 0.0647 | 0.1955 | 0.3911 | 0.0000 | 0.814 |
| 17 | 0.76 | 0.0539 | 0.1637 | 0.3278 | 0.0000 | 0.972 |
| 18 | 0.77 | 0.0418 | 0.1274 | 0.2551 | 0.0000 | 1.25 |
| 19 | 0.80 | 0.0850 | 0.2567 | 0.5138 | 0.0000 | 0.620 |
| 20 | 0.87 | 0.0774 | 0.2342 | 0.4687 | 0.0000 | 0.680 |
| 21 | 0.91 | 0.0591 | 0.1793 | 0.3589 | 0.0000 | 0.888 |
| 22 | 0.93 | 0.0218 | 0.0668 | 0.1338 | 0.0000 | 2.38 |
| 23 | 0.96 | 0.0460 | 0.1395 | 0.2793 | 0.0000 | 1.14 |
| 24 | 1.00 | 0.0426 | 0.1303 | 0.2610 | 0.0000 | 1.22 |
| 25 | 1.01 | 0.0376 | 0.1145 | 0.2293 | 0.0000 | 1.39 |
| 26 | 1.05 | 0.0431 | 0.1313 | 0.2630 | 0.0000 | 1.21 |
| 27 | 1.09 | 0.0494 | 0.1502 | 0.3008 | 0.0000 | 1.06 |
| 28 | 1.12 | 0.0507 | 0.1544 | 0.3093 | 0.0000 | 1.03 |
| 29 | 1.12 | 0.0442 | 0.1341 | 0.2686 | 0.0000 | 1.19 |
| 30 | 1.13 | 0.0306 | 0.0935 | 0.1874 | 0.0000 | 1.70 |
| 31 | 1.14 | 0.0411 | 0.1245 | 0.2491 | 0.0000 | 1.28 |
| 32 | 1.16 | 0.0314 | 0.0950 | 0.1903 | 0.0000 | 1.67 |
| 33 | 1.16 | 0.0446 | 0.1351 | 0.2705 | 0.0000 | 1.18 |
| 34 | 1.17 | 0.0441 | 0.1335 | 0.2673 | 0.0000 | 1.19 |
| 35 | 1.18 | 0.0466 | 0.1411 | 0.2824 | 0.0000 | 1.13 |
| 36 | 1.20 | 0.0130 | 0.0403 | 0.0808 | 0.0000 | 3.95 |
| 37 | 1.23 | 0.0410 | 0.1243 | 0.2488 | 0.0000 | 1.28 |
| 38 | 1.24 | 0.0774 | 0.2342 | 0.4687 | 0.0000 | 0.680 |
| 39 | 1.25 | 0.0442 | 0.1342 | 0.2687 | 0.0000 | 1.19 |
| 40 | 1.27 | 0.0153 | 0.0468 | 0.0937 | 0.0000 | 3.40 |
| 41 | 1.30 | 0.0407 | 0.1237 | 0.2477 | 0.0000 | 1.29 |
| 42 | 1.31 | 0.0557 | 0.1687 | 0.3377 | 0.0000 | 0.943 |
| 43 | 1.34 | 0.0440 | 0.1341 | 0.2686 | 0.0000 | 1.19 |
| 44 | 1.35 | 0.0237 | 0.0722 | 0.1446 | 0.0000 | 2.20 |
| 45 | 1.37 | 0.0594 | 0.1794 | 0.3591 | 0.0000 | 0.887 |
| 46 | 1.37 | 0.0337 | 0.1027 | 0.2057 | 0.0001 | 1.55 |
| 47 | 1.40 | 0.0541 | 0.1639 | 0.3280 | 0.0001 | 0.971 |
| 48 | 1.43 | 0.0594 | 0.1799 | 0.3600 | 0.0001 | 0.885 |
| 49 | 1.43 | 0.0571 | 0.1731 | 0.3467 | 0.0001 | 0.919 |
| 50 | 1.45 | 0.0354 | 0.1074 | 0.2152 | 0.0001 | 1.48 |
| 51 | 1.45 | 0.0950 | 0.2860 | 0.5723 | 0.0001 | 0.556 |
| 52 | 1.49 | 0.0167 | 0.0514 | 0.1030 | 0.0001 | 3.10 |
| 53 | 1.50 | 0.0641 | 0.1940 | 0.3884 | 0.0001 | 0.820 |
| 54 | 1.52 | 0.0170 | 0.0523 | 0.1049 | 0.0001 | 3.04 |
| 55 | 1.54 | 0.0295 | 0.0906 | 0.1816 | 0.0001 | 1.76 |
| 56 | 1.56 | 0.0327 | 0.0999 | 0.2002 | 0.0001 | 1.59 |
| 57 | 1.58 | 0.0262 | 0.0798 | 0.1599 | 0.0001 | 1.99 |
| 58 | 1.59 | 0.0497 | 0.1509 | 0.3021 | 0.0001 | 1.05 |
| 59 | 1.60 | 0.0579 | 0.1748 | 0.3498 | 0.0000 | 0.910 |
| 60 | 1.62 | 0.0334 | 0.1019 | 0.2040 | 0.0001 | 1.56 |
| 61 | 1.63 | 0.0799 | 0.2405 | 0.4812 | 0.0001 | 0.662 |
| 62 | 1.64 | 0.0535 | 0.1623 | 0.3250 | 0.0000 | 0.980 |
| 63 | 1.68 | 0.0671 | 0.2044 | 0.4094 | 0.0001 | 0.778 |
| 64 | 1.68 | 0.0329 | 0.1008 | 0.2019 | 0.0001 | 1.58 |
| 65 | 1.71 | 0.0224 | 0.0687 | 0.1378 | 0.0001 | 2.31 |
| 66 | 1.72 | 0.0548 | 0.1668 | 0.3341 | 0.0001 | 0.953 |
| 67 | 1.73 | 0.0428 | 0.1305 | 0.2615 | 0.0001 | 1.22 |
| 68 | 1.74 | 0.0529 | 0.1608 | 0.3220 | 0.0001 | 0.989 |
| 69 | 1.76 | 0.0583 | 0.1765 | 0.3534 | 0.0001 | 0.901 |
| 70 | 1.76 | 0.0610 | 0.1845 | 0.3694 | 0.0001 | 0.862 |
| 71 | 1.79 | 0.0708 | 0.2147 | 0.4299 | 0.0001 | 0.741 |
| 72 | 1.80 | 0.0388 | 0.1186 | 0.2376 | 0.0001 | 1.34 |
| 73 | 1.82 | 0.0288 | 0.0892 | 0.1789 | 0.0001 | 1.78 |
| 74 | 1.84 | 0.0278 | 0.0859 | 0.1723 | 0.0001 | 1.85 |
| 75 | 1.84 | 0.0720 | 0.2183 | 0.4371 | 0.0001 | 0.729 |
| 76 | 1.89 | 0.0273 | 0.0836 | 0.1676 | 0.0001 | 1.90 |
| 77 | 1.91 | 0.0144 | 0.0460 | 0.0925 | 0.0002 | 3.45 |
| 78 | 1.92 | 0.0298 | 0.0923 | 0.1852 | 0.0001 | 1.72 |
| 79 | 1.94 | 0.0497 | 0.1509 | 0.3021 | 0.0001 | 1.05 |
| 80 | 1.95 | 0.0567 | 0.1715 | 0.3433 | 0.0001 | 0.927 |
| 81 | 1.96 | 0.0591 | 0.1793 | 0.3589 | 0.0001 | 0.887 |
| 82 | 1.97 | 0.0541 | 0.1642 | 0.3288 | 0.0001 | 0.969 |
| 83 | 1.99 | 0.0255 | 0.0789 | 0.1583 | 0.0001 | 2.02 |
| 84 | 2.00 | 0.0151 | 0.0479 | 0.0964 | 0.0001 | 3.31 |
| 85 | 2.02 | 0.0691 | 0.2081 | 0.4163 | 0.0001 | 0.765 |
| 86 | 2.03 | 0.0542 | 0.1644 | 0.3291 | 0.0001 | 0.968 |
| 87 | 2.09 | 0.0842 | 0.2544 | 0.5092 | 0.0001 | 0.625 |
| 88 | 2.09 | 0.0711 | 0.2149 | 0.4302 | 0.0001 | 0.740 |
| 89 | 2.09 | 0.0853 | 0.2576 | 0.5155 | 0.0001 | 0.618 |
| 90 | 2.12 | 0.0822 | 0.2461 | 0.4922 | 0.0001 | 0.646 |
| 91 | 2.15 | 0.0120 | 0.0395 | 0.0797 | 0.0001 | 4.02 |
| 92 | 2.17 | 0.0634 | 0.1909 | 0.3819 | 0.0001 | 0.833 |
| 93 | 2.18 | 0.0577 | 0.1731 | 0.3463 | 0.0001 | 0.919 |
| 94 | 2.21 | 0.0947 | 0.2823 | 0.5642 | 0.0001 | 0.564 |
| 95 | 2.22 | 0.1221 | 0.3629 | 0.7251 | 0.0001 | 0.439 |
| 96 | 2.25 | 0.0539 | 0.1629 | 0.3261 | 0.0002 | 0.976 |
| 97 | 2.28 | 0.0587 | 0.1760 | 0.3521 | 0.0002 | 0.903 |
| 98 | 2.31 | 0.0712 | 0.2131 | 0.4262 | 0.0001 | 0.746 |
| 99 | 2.35 | 0.1407 | 0.4194 | 0.8383 | 0.0001 | 0.379 |
| 100 | 2.37 | 0.0686 | 0.2065 | 0.4131 | 0.0002 | 0.770 |
| 101 | 2.39 | 0.0638 | 0.1911 | 0.3823 | 0.0002 | 0.832 |
| 102 | 2.41 | 0.0957 | 0.2845 | 0.5686 | 0.0002 | 0.559 |
| 103 | 2.45 | 0.0423 | 0.1269 | 0.2538 | 0.0002 | 1.25 |
| 104 | 2.52 | 0.0284 | 0.0858 | 0.1718 | 0.0004 | 1.85 |
| 105 | 2.54 | 0.0723 | 0.2142 | 0.4278 | 0.0007 | 0.741 |
| 106 | 2.59 | 0.0319 | 0.0958 | 0.1916 | 0.0002 | 1.66 |
| 107 | 2.59 | 0.0408 | 0.1220 | 0.2440 | 0.0002 | 1.30 |
| 108 | 2.62 | 0.0294 | 0.0891 | 0.1784 | 0.0001 | 1.78 |
| 109 | 2.67 | 0.0176 | 0.0537 | 0.1075 | 0.0001 | 2.96 |
| 110 | 2.70 | 0.0219 | 0.0670 | 0.1342 | 0.0002 | 2.37 |
| 111 | 2.70 | 0.0507 | 0.1500 | 0.2996 | 0.0003 | 1.06 |
| 112 | 2.74 | 0.0994 | 0.2939 | 0.5869 | 0.0001 | 0.541 |
| 113 | 2.84 | 0.1077 | 0.3175 | 0.6340 | 0.0076 | 0.490 |
| 114 | 2.85 | 0.1049 | 0.3062 | 0.6108 | 0.0000 | 0.520 |
| 115 | 2.89 | 0.0298 | 0.0879 | 0.1756 | 0.0001 | 1.81 |
| 116 | 3.04 | 0.0305 | 0.0898 | 0.1793 | 0.0007 | 1.76 |
| 117 | 3.07 | 0.0615 | 0.1814 | 0.3623 | 0.0277 | 0.761 |
| 118 | 3.08 | 0.0172 | 0.0517 | 0.1033 | 0.0001 | 3.08 |
| 119 | 3.09 | 0.0474 | 0.1395 | 0.2784 | 0.0002 | 1.14 |
| 120 | 3.17 | 0.0267 | 0.0800 | 0.1600 | 0.0001 | 1.99 |
| 121 | 3.20 | 0.0260 | 0.0769 | 0.1536 | 0.0001 | 2.07 |
| 122 | 3.32 | 0.0153 | 0.0453 | 0.0904 | 0.0005 | 3.48 |
| 123 | 3.34 | 0.0343 | 0.1016 | 0.2030 | 0.0008 | 1.55 |
| 124 | 3.46 | 0.0320 | 0.0942 | 0.1880 | 0.0005 | 1.68 |
| 125 | 3.46 | 0.0102 | 0.0297 | 0.0592 | 0.0004 | 5.29 |
| 126 | 3.50 | 0.0318 | 0.0944 | 0.1886 | 0.0007 | 1.67 |
| 127 | 3.54 | 0.0387 | 0.1143 | 0.2283 | 0.0005 | 1.39 |
| 128 | 3.58 | 0.0215 | 0.0626 | 0.1249 | 0.0008 | 2.51 |
| 129 | 3.63 | 0.0193 | 0.0564 | 0.1126 | 0.0006 | 2.79 |
| 130 | 3.67 | 0.0151 | 0.0435 | 0.0867 | 0.0002 | 3.64 |
| 131 | 3.68 | 0.0157 | 0.0460 | 0.0918 | 0.0002 | 3.44 |
| 132 | 3.68 | 0.0194 | 0.0562 | 0.1120 | 0.0004 | 2.81 |
| 133 | 3.79 | 0.0254 | 0.0737 | 0.1469 | 0.0009 | 2.13 |
| 134 | 3.79 | 0.0116 | 0.0332 | 0.0661 | 0.0005 | 4.72 |
| 135 | 3.82 | 0.0178 | 0.0506 | 0.1007 | 0.0006 | 3.11 |
| 136 | 3.83 | 0.0147 | 0.0421 | 0.0838 | 0.0006 | 3.72 |
| 137 | 3.83 | 0.0175 | 0.0512 | 0.1021 | 0.0007 | 3.07 |
| 138 | 3.86 | 0.0194 | 0.0555 | 0.1106 | 0.0008 | 2.82 |
| 139 | 3.89 | 0.0144 | 0.0418 | 0.0833 | 0.0017 | 3.66 |
| 140 | 3.90 | 0.0142 | 0.0407 | 0.0810 | 0.0009 | 3.83 |
| 141 | 3.94 | 0.0273 | 0.0788 | 0.1570 | 0.0006 | 2.01 |
| 142 | 3.97 | 0.0096 | 0.0274 | 0.0546 | 0.0014 | 5.51 |
| 143 | 3.99 | 0.0277 | 0.0797 | 0.1587 | 0.0019 | 1.95 |
| 144 | 4.02 | 0.0140 | 0.0398 | 0.0792 | 0.0014 | 3.86 |
| 145 | 4.02 | 0.0093 | 0.0264 | 0.0526 | 0.0038 | 5.26 |
| 146 | 4.03 | 0.0182 | 0.0522 | 0.1040 | 0.0020 | 2.94 |
| 147 | 4.04 | 0.0115 | 0.0328 | 0.0652 | 0.0024 | 4.53 |
| 148 | 4.06 | 0.0175 | 0.0499 | 0.0994 | 0.0013 | 3.11 |
| 149 | 4.12 | 0.0125 | 0.0362 | 0.0721 | 0.0010 | 4.28 |
| 150 | 4.14 | 0.0165 | 0.0468 | 0.0932 | 0.0019 | 3.27 |
| 151 | 4.14 | 0.0299 | 0.0880 | 0.1756 | 0.0014 | 1.78 |
| 152 | 4.20 | 0.0164 | 0.0464 | 0.0924 | 0.0015 | 3.32 |
| 153 | 4.20 | 0.0101 | 0.0287 | 0.0572 | 0.0025 | 5.10 |
| 154 | 4.21 | 0.0155 | 0.0437 | 0.0868 | 0.0014 | 3.53 |
| 155 | 4.22 | 0.0223 | 0.0628 | 0.1247 | 0.0013 | 2.49 |
| 156 | 4.22 | 0.0183 | 0.0528 | 0.1053 | 0.0018 | 2.91 |
| 157 | 4.25 | 0.0184 | 0.0521 | 0.1036 | 0.0023 | 2.92 |
| 158 | 4.26 | 0.0147 | 0.0424 | 0.0846 | 0.0017 | 3.60 |
| 159 | 4.30 | 0.0099 | 0.0278 | 0.0553 | 0.0027 | 5.22 |
| 160 | 4.30 | 0.0144 | 0.0406 | 0.0808 | 0.0011 | 3.81 |
| 161 | 4.32 | 0.0198 | 0.0557 | 0.1107 | 0.0013 | 2.79 |
| 162 | 4.34 | 0.0175 | 0.0493 | 0.0980 | 0.0007 | 3.18 |
| 163 | 4.38 | 0.0178 | 0.0502 | 0.0998 | 0.0015 | 3.08 |
| 164 | 4.38 | 0.0106 | 0.0301 | 0.0598 | 0.0029 | 4.83 |
| 165 | 4.40 | 0.0218 | 0.0610 | 0.1211 | 0.0011 | 2.56 |
| 166 | 4.43 | 0.0110 | 0.0312 | 0.0620 | 0.0008 | 4.98 |
| 167 | 4.46 | 0.0102 | 0.0286 | 0.0568 | 0.0005 | 5.47 |
| 168 | 4.48 | 0.0172 | 0.0480 | 0.0954 | 0.0006 | 3.27 |
| 169 | 4.52 | 0.0116 | 0.0325 | 0.0646 | 0.0007 | 4.79 |
| 170 | 4.56 | 0.0199 | 0.0556 | 0.1103 | 0.0010 | 2.82 |
| 171 | 4.58 | 0.0167 | 0.0469 | 0.0931 | 0.0009 | 3.33 |
| 172 | 4.60 | 0.0133 | 0.0373 | 0.0741 | 0.0010 | 4.15 |
| 173 | 4.66 | 0.0175 | 0.0492 | 0.0978 | 0.0006 | 3.19 |
| 174 | 4.68 | 0.0124 | 0.0348 | 0.0691 | 0.0006 | 4.51 |
| 175 | 4.72 | 0.0126 | 0.0353 | 0.0701 | 0.0004 | 4.46 |
| 176 | 4.75 | 0.0099 | 0.0276 | 0.0548 | 0.0003 | 5.70 |
| 177 | 4.81 | 0.0281 | 0.0786 | 0.1561 | 0.0006 | 2.01 |
| 178 | 4.90 | 0.0140 | 0.0390 | 0.0774 | 0.0001 | 4.07 |
| 179 | 4.93 | 0.0175 | 0.0486 | 0.0965 | 0.0000 | 3.27 |
| 180 | 4.94 | 0.0120 | 0.0330 | 0.0655 | 0.0000 | 4.82 |

Over the whole mesh at 300 K, with the branches numbered by frequency and the means weighted by heat capacity:

| Branch | Mean THz | Heat capacity (kJ/(m³ K)) | Mean speed (km/s) | Mean width (THz) | Particle conductivity (mW/(m K)) |
| --- | --- | --- | --- | --- | --- |
| 1 | 0.23 | 7.4 | 0.363 | overdamped | 1.8 |
| 2 | 0.34 | 7.4 | 0.242 | 0.2351 | 2.6 |
| 3 | 0.40 | 7.4 | 0.203 | 0.1365 | 0.6 |
| 4 | 0.46 | 7.5 | 0.252 | 0.1370 | 0.6 |
| 5 | 0.49 | 7.5 | 0.279 | 0.1509 | 1.3 |
| 6 | 0.54 | 7.5 | 0.265 | 0.1385 | 0.7 |
| 7 | 0.59 | 7.5 | 0.235 | 0.1665 | 0.6 |
| 8 | 0.63 | 7.5 | 0.230 | 0.1730 | 0.3 |
| 9 | 0.67 | 7.5 | 0.193 | 0.1691 | 0.3 |
| 10 | 0.71 | 7.5 | 0.228 | 0.1648 | 0.3 |
| 11 | 0.74 | 7.5 | 0.238 | 0.1825 | 0.2 |
| 12 | 0.79 | 7.5 | 0.265 | 0.1767 | 0.3 |
| 13 | 0.81 | 7.5 | 0.252 | 0.1805 | 0.3 |
| 14 | 0.84 | 7.5 | 0.195 | 0.1671 | 0.2 |
| 15 | 0.86 | 7.5 | 0.219 | 0.1671 | 0.3 |
| 16 | 0.88 | 7.5 | 0.262 | 0.1708 | 0.4 |
| 17 | 0.92 | 7.5 | 0.259 | 0.1781 | 0.4 |
| 18 | 0.95 | 7.5 | 0.320 | 0.1664 | 0.7 |
| 19 | 0.98 | 7.5 | 0.267 | 0.1590 | 0.3 |
| 20 | 1.02 | 7.5 | 0.285 | 0.1366 | 0.4 |
| 21 | 1.04 | 7.5 | 0.279 | 0.1451 | 0.3 |
| 22 | 1.07 | 7.5 | 0.258 | 0.1499 | 0.5 |
| 23 | 1.09 | 7.5 | 0.254 | 0.1542 | 0.5 |
| 24 | 1.11 | 7.5 | 0.355 | 0.1474 | 0.8 |
| 25 | 1.14 | 7.5 | 0.280 | 0.1341 | 0.4 |
| 26 | 1.15 | 7.5 | 0.301 | 0.1407 | 0.5 |
| 27 | 1.17 | 7.5 | 0.233 | 0.1441 | 0.2 |
| 28 | 1.19 | 7.5 | 0.268 | 0.1310 | 0.5 |
| 29 | 1.21 | 7.5 | 0.260 | 0.1432 | 0.3 |
| 30 | 1.23 | 7.5 | 0.274 | 0.1385 | 0.4 |
| 31 | 1.25 | 7.5 | 0.245 | 0.1532 | 0.2 |
| 32 | 1.26 | 7.5 | 0.256 | 0.1457 | 0.3 |
| 33 | 1.28 | 7.5 | 0.262 | 0.1554 | 0.3 |
| 34 | 1.30 | 7.5 | 0.288 | 0.1444 | 0.3 |
| 35 | 1.31 | 7.5 | 0.268 | 0.1471 | 0.3 |
| 36 | 1.33 | 7.5 | 0.269 | 0.1469 | 0.3 |
| 37 | 1.34 | 7.5 | 0.245 | 0.1532 | 0.2 |
| 38 | 1.36 | 7.5 | 0.242 | 0.1346 | 0.3 |
| 39 | 1.38 | 7.5 | 0.193 | 0.1434 | 0.2 |
| 40 | 1.39 | 7.5 | 0.262 | 0.1313 | 0.4 |
| 41 | 1.41 | 7.5 | 0.264 | 0.1358 | 0.3 |
| 42 | 1.43 | 7.5 | 0.261 | 0.1181 | 0.4 |
| 43 | 1.44 | 7.5 | 0.278 | 0.1317 | 0.4 |
| 44 | 1.46 | 7.5 | 0.284 | 0.1261 | 0.4 |
| 45 | 1.48 | 7.5 | 0.215 | 0.1322 | 0.3 |
| 46 | 1.49 | 7.5 | 0.297 | 0.1402 | 0.4 |
| 47 | 1.50 | 7.5 | 0.224 | 0.1363 | 0.2 |
| 48 | 1.52 | 7.5 | 0.293 | 0.1449 | 0.4 |
| 49 | 1.53 | 7.5 | 0.254 | 0.1389 | 0.3 |
| 50 | 1.55 | 7.5 | 0.195 | 0.1281 | 0.2 |
| 51 | 1.57 | 7.5 | 0.256 | 0.1264 | 0.3 |
| 52 | 1.58 | 7.5 | 0.277 | 0.1254 | 0.5 |
| 53 | 1.60 | 7.5 | 0.316 | 0.1283 | 0.4 |
| 54 | 1.62 | 7.5 | 0.243 | 0.1162 | 0.3 |
| 55 | 1.63 | 7.5 | 0.334 | 0.1070 | 0.5 |
| 56 | 1.65 | 7.5 | 0.224 | 0.1117 | 0.3 |
| 57 | 1.67 | 7.5 | 0.290 | 0.1163 | 0.4 |
| 58 | 1.69 | 7.5 | 0.245 | 0.1073 | 0.3 |
| 59 | 1.70 | 7.5 | 0.271 | 0.1213 | 0.4 |
| 60 | 1.72 | 7.5 | 0.311 | 0.1187 | 0.4 |
| 61 | 1.74 | 7.5 | 0.266 | 0.1355 | 0.3 |
| 62 | 1.76 | 7.5 | 0.237 | 0.1281 | 0.3 |
| 63 | 1.77 | 7.5 | 0.247 | 0.1250 | 0.3 |
| 64 | 1.79 | 7.5 | 0.275 | 0.1397 | 0.3 |
| 65 | 1.80 | 7.5 | 0.204 | 0.1350 | 0.2 |
| 66 | 1.82 | 7.5 | 0.240 | 0.1550 | 0.2 |
| 67 | 1.83 | 7.5 | 0.244 | 0.1545 | 0.2 |
| 68 | 1.85 | 7.5 | 0.214 | 0.1605 | 0.2 |
| 69 | 1.86 | 7.5 | 0.263 | 0.1467 | 0.3 |
| 70 | 1.88 | 7.5 | 0.244 | 0.1258 | 0.3 |
| 71 | 1.90 | 7.5 | 0.216 | 0.1340 | 0.2 |
| 72 | 1.91 | 7.5 | 0.279 | 0.1485 | 0.3 |
| 73 | 1.94 | 7.5 | 0.273 | 0.1513 | 0.3 |
| 74 | 1.95 | 7.5 | 0.259 | 0.1459 | 0.3 |
| 75 | 1.97 | 7.5 | 0.282 | 0.1246 | 0.4 |
| 76 | 1.99 | 7.5 | 0.224 | 0.1399 | 0.2 |
| 77 | 2.01 | 7.5 | 0.248 | 0.1419 | 0.3 |
| 78 | 2.02 | 7.5 | 0.276 | 0.1410 | 0.4 |
| 79 | 2.04 | 7.5 | 0.245 | 0.1423 | 0.3 |
| 80 | 2.06 | 7.5 | 0.259 | 0.1557 | 0.2 |
| 81 | 2.08 | 7.5 | 0.277 | 0.1587 | 0.3 |
| 82 | 2.10 | 7.5 | 0.235 | 0.1760 | 0.3 |
| 83 | 2.12 | 7.5 | 0.231 | 0.1638 | 0.2 |
| 84 | 2.14 | 7.5 | 0.264 | 0.1630 | 0.3 |
| 85 | 2.15 | 7.5 | 0.218 | 0.1750 | 0.2 |
| 86 | 2.17 | 7.5 | 0.194 | 0.2056 | 0.1 |
| 87 | 2.19 | 7.5 | 0.225 | 0.1922 | 0.2 |
| 88 | 2.20 | 7.5 | 0.221 | 0.1726 | 0.3 |
| 89 | 2.22 | 7.5 | 0.175 | 0.1589 | 0.1 |
| 90 | 2.24 | 7.5 | 0.193 | 0.1496 | 0.2 |
| 91 | 2.26 | 7.5 | 0.260 | 0.1321 | 0.3 |
| 92 | 2.28 | 7.5 | 0.241 | 0.1281 | 0.3 |
| 93 | 2.30 | 7.4 | 0.292 | 0.1329 | 0.5 |
| 94 | 2.32 | 7.4 | 0.219 | 0.1338 | 0.3 |
| 95 | 2.34 | 7.4 | 0.271 | 0.1570 | 0.4 |
| 96 | 2.36 | 7.4 | 0.235 | 0.1726 | 0.2 |
| 97 | 2.37 | 7.4 | 0.296 | 0.1454 | 0.4 |
| 98 | 2.39 | 7.4 | 0.244 | 0.1492 | 0.3 |
| 99 | 2.41 | 7.4 | 0.332 | 0.1347 | 0.5 |
| 100 | 2.43 | 7.4 | 0.275 | 0.1631 | 0.5 |
| 101 | 2.44 | 7.4 | 0.271 | 0.1338 | 0.4 |
| 102 | 2.46 | 7.4 | 0.287 | 0.1495 | 0.4 |
| 103 | 2.48 | 7.4 | 0.287 | 0.1434 | 0.4 |
| 104 | 2.51 | 7.4 | 0.308 | 0.1761 | 0.4 |
| 105 | 2.53 | 7.4 | 0.253 | 0.1887 | 0.4 |
| 106 | 2.55 | 7.4 | 0.249 | 0.1667 | 0.5 |
| 107 | 2.57 | 7.4 | 0.212 | 0.1837 | 0.2 |
| 108 | 2.60 | 7.4 | 0.267 | 0.1483 | 0.4 |
| 109 | 2.65 | 7.4 | 0.175 | 0.1223 | 0.2 |
| 110 | 2.68 | 7.4 | 0.231 | 0.1275 | 0.3 |
| 111 | 2.71 | 7.4 | 0.201 | 0.1905 | 0.2 |
| 112 | 2.75 | 7.4 | 0.235 | 0.1332 | 0.4 |
| 113 | 2.83 | 7.4 | 0.026 | 0.2947 | 0.0 |
| 114 | 2.92 | 7.4 | 0.102 | 0.1791 | 0.0 |
| 115 | 2.96 | 7.4 | 0.113 | 0.2036 | 0.1 |
| 116 | 3.04 | 7.4 | 0.119 | 0.2038 | 0.1 |
| 117 | 3.09 | 7.4 | 0.070 | 0.1401 | 0.0 |
| 118 | 3.16 | 7.4 | 0.187 | 0.1732 | 0.1 |
| 119 | 3.25 | 7.4 | 0.152 | 0.0825 | 0.3 |
| 120 | 3.27 | 7.4 | 0.132 | 0.0696 | 0.2 |
| 121 | 3.33 | 7.4 | 0.173 | 0.0619 | 0.4 |
| 122 | 3.38 | 7.4 | 0.137 | 0.1129 | 0.1 |
| 123 | 3.48 | 7.3 | 0.191 | 0.0911 | 0.3 |
| 124 | 3.51 | 7.3 | 0.136 | 0.0877 | 0.2 |
| 125 | 3.54 | 7.3 | 0.224 | 0.0621 | 0.9 |
| 126 | 3.59 | 7.3 | 0.150 | 0.0517 | 0.2 |
| 127 | 3.61 | 7.3 | 0.156 | 0.0577 | 0.2 |
| 128 | 3.63 | 7.3 | 0.139 | 0.0684 | 0.1 |
| 129 | 3.65 | 7.3 | 0.141 | 0.1091 | 0.1 |
| 130 | 3.70 | 7.3 | 0.106 | 0.0649 | 0.1 |
| 131 | 3.73 | 7.3 | 0.167 | 0.0542 | 0.4 |
| 132 | 3.75 | 7.3 | 0.182 | 0.0657 | 0.4 |
| 133 | 3.77 | 7.3 | 0.140 | 0.0632 | 0.2 |
| 134 | 3.80 | 7.3 | 0.120 | 0.0705 | 0.1 |
| 135 | 3.83 | 7.3 | 0.154 | 0.0656 | 0.2 |
| 136 | 3.86 | 7.3 | 0.181 | 0.0485 | 0.4 |
| 137 | 3.87 | 7.3 | 0.195 | 0.0489 | 0.4 |
| 138 | 3.89 | 7.3 | 0.160 | 0.0434 | 0.3 |
| 139 | 3.91 | 7.3 | 0.138 | 0.0454 | 0.2 |
| 140 | 3.92 | 7.3 | 0.134 | 0.0449 | 0.2 |
| 141 | 3.94 | 7.3 | 0.121 | 0.0470 | 0.2 |
| 142 | 3.96 | 7.3 | 0.112 | 0.0442 | 0.2 |
| 143 | 3.97 | 7.3 | 0.118 | 0.0475 | 0.2 |
| 144 | 3.99 | 7.3 | 0.131 | 0.0467 | 0.2 |
| 145 | 4.00 | 7.3 | 0.129 | 0.0451 | 0.2 |
| 146 | 4.02 | 7.3 | 0.118 | 0.0455 | 0.2 |
| 147 | 4.04 | 7.3 | 0.130 | 0.0475 | 0.2 |
| 148 | 4.05 | 7.3 | 0.167 | 0.0485 | 0.3 |
| 149 | 4.06 | 7.3 | 0.119 | 0.0467 | 0.2 |
| 150 | 4.08 | 7.3 | 0.141 | 0.0464 | 0.2 |
| 151 | 4.09 | 7.3 | 0.172 | 0.0440 | 0.3 |
| 152 | 4.10 | 7.3 | 0.151 | 0.0477 | 0.3 |
| 153 | 4.12 | 7.3 | 0.148 | 0.0456 | 0.2 |
| 154 | 4.14 | 7.3 | 0.146 | 0.0452 | 0.3 |
| 155 | 4.15 | 7.3 | 0.169 | 0.0434 | 0.4 |
| 156 | 4.17 | 7.3 | 0.155 | 0.0412 | 0.4 |
| 157 | 4.18 | 7.3 | 0.142 | 0.0424 | 0.3 |
| 158 | 4.19 | 7.3 | 0.142 | 0.0448 | 0.3 |
| 159 | 4.21 | 7.3 | 0.158 | 0.0463 | 0.4 |
| 160 | 4.23 | 7.3 | 0.143 | 0.0420 | 0.3 |
| 161 | 4.24 | 7.3 | 0.155 | 0.0447 | 0.3 |
| 162 | 4.25 | 7.2 | 0.152 | 0.0438 | 0.3 |
| 163 | 4.27 | 7.2 | 0.160 | 0.0380 | 0.4 |
| 164 | 4.29 | 7.2 | 0.181 | 0.0392 | 0.4 |
| 165 | 4.31 | 7.2 | 0.177 | 0.0428 | 0.4 |
| 166 | 4.32 | 7.2 | 0.165 | 0.0418 | 0.3 |
| 167 | 4.34 | 7.2 | 0.192 | 0.0416 | 0.5 |
| 168 | 4.36 | 7.2 | 0.210 | 0.0393 | 0.6 |
| 169 | 4.38 | 7.2 | 0.204 | 0.0404 | 0.6 |
| 170 | 4.40 | 7.2 | 0.242 | 0.0440 | 0.8 |
| 171 | 4.42 | 7.2 | 0.261 | 0.0447 | 0.9 |
| 172 | 4.45 | 7.2 | 0.276 | 0.0455 | 0.8 |
| 173 | 4.48 | 7.2 | 0.245 | 0.0484 | 0.7 |
| 174 | 4.50 | 7.2 | 0.312 | 0.0455 | 1.1 |
| 175 | 4.54 | 7.2 | 0.324 | 0.0455 | 1.2 |
| 176 | 4.57 | 7.2 | 0.290 | 0.0413 | 1.1 |
| 177 | 4.60 | 7.2 | 0.318 | 0.0499 | 0.9 |
| 178 | 4.65 | 7.2 | 0.396 | 0.0449 | 1.6 |
| 179 | 4.68 | 7.2 | 0.415 | 0.0431 | 1.9 |
| 180 | 4.71 | 7.2 | 0.395 | 0.0362 | 2.0 |

The heat capacity comes to 1.33 MJ/(m³ K), and the last column to 0.0701 W/(m K). The mean mode moves at 0.23 km/s. Weighted by the particle conductivity, the median speed is 0.45 km/s, the median lifetime 2.4 ps and the median mean free path 0.99 nm.

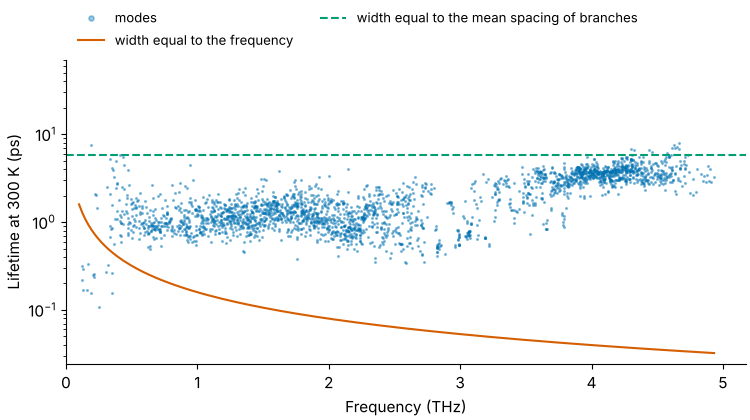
The lifetimes at 300 K of 2,500 modes of ordering F2-184, picked at random from the mesh's distinct wave vectors. Modes below the dashed line overlap their neighbours, as do some above it where branches crowd. Below the solid line a mode would hardly oscillate, and 15 of those drawn lie there.

### The conductivity

Conductivities are in W/(m K). x, y and z are the Cartesian axes in which the conventional cell's unit vectors are a = (1.000, 0.000, −0.004), b = (0.000, 1.000, 0.000), c = (−0.175, 0.000, 0.985).

| T (K) | xx | yy | zz | yz | xz | xy | Mean as particles | Mean between branches | Mean in total | Width ÷ frequency, capped at 100%, mean by heat capacity |
| --- | --- | --- | --- | --- | --- | --- | --- | --- | --- | --- |
| 50 | 0.487 | 0.735 | 0.188 | 0.000 | −0.008 | 0.000 | 0.260 | 0.209 | 0.470 | 2.1% |
| 100 | 0.488 | 0.678 | 0.223 | 0.000 | 0.004 | 0.000 | 0.179 | 0.285 | 0.463 | 3.2% |
| 150 | 0.463 | 0.601 | 0.238 | 0.000 | 0.009 | 0.000 | 0.131 | 0.303 | 0.434 | 4.4% |
| 200 | 0.440 | 0.543 | 0.245 | 0.000 | 0.010 | 0.000 | 0.102 | 0.307 | 0.409 | 5.6% |
| 300 | 0.402 | 0.466 | 0.250 | 0.000 | 0.011 | 0.000 | 0.070 | 0.303 | 0.373 | 8.1% |
| 400 | 0.374 | 0.416 | 0.249 | 0.000 | 0.011 | 0.000 | 0.053 | 0.293 | 0.347 | 10.5% |
| 500 | 0.352 | 0.381 | 0.246 | 0.000 | 0.011 | 0.000 | 0.043 | 0.283 | 0.326 | 13.0% |
| 600 | 0.333 | 0.354 | 0.241 | 0.000 | 0.010 | 0.000 | 0.036 | 0.274 | 0.310 | 15.4% |
| 750 | 0.311 | 0.324 | 0.234 | 0.000 | 0.010 | 0.000 | 0.029 | 0.261 | 0.290 | 19.0% |
| 900 | 0.293 | 0.301 | 0.227 | 0.000 | 0.009 | 0.000 | 0.024 | 0.249 | 0.273 | 22.4% |

At 300 K the principal values are 0.249, 0.403 and 0.466, and the terms between branches give 81% of the mean. From 300 to 600 K the mean goes as T to the power −0.27, where particles with a classical heat capacity would give −1. The value at 50 K hangs on few modes, and is the least sure.

With the heat capacity C, the mean conductivity gives the diffusivity κ/C, which sets how fast a change of temperature spreads, and the effusivity √(κC), which sets how much heat a surface takes up.

| T (K) | κ (W/(m K)) | C (MJ/(m³ K)) | Diffusivity (mm²/s) | Effusivity (W √s/(m² K)) |
| --- | --- | --- | --- | --- |
| 100 | 0.463 | 1.18 | 0.393 | 740 |
| 300 | 0.373 | 1.33 | 0.280 | 700 |
| 600 | 0.310 | 1.35 | 0.229 | 650 |

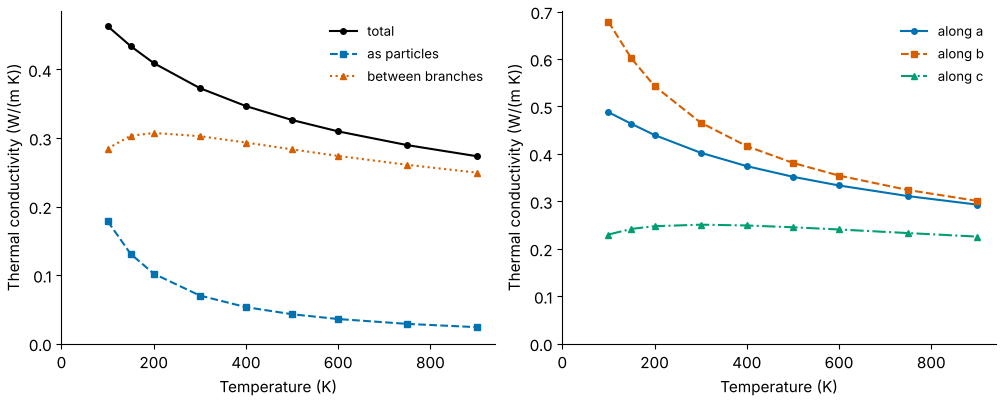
The lattice's thermal conductivity of ordering F2-184, from the first run (on a mesh, with Lorentzian lines), as the mean over directions with its two parts (left), and in total along the conventional cell's axes (right).

### Which phonons carry it

| Frequency (THz) | Particle conductivity at 300 K (mW/(m K)) |
| --- | --- |
| 0.00 to 0.25 | 3.9 |
| 0.25 to 0.49 | 3.7 |
| 0.49 to 0.74 | 1.7 |
| 0.74 to 0.99 | 3.4 |
| 0.99 to 1.23 | 4.3 |
| 1.23 to 1.48 | 4.7 |
| 1.48 to 1.73 | 4.8 |
| 1.73 to 1.98 | 4.1 |
| 1.98 to 2.22 | 3.3 |
| 2.22 to 2.47 | 4.1 |
| 2.47 to 2.72 | 3.2 |
| 2.72 to 2.96 | 0.6 |
| 2.96 to 3.21 | 0.5 |
| 3.21 to 3.46 | 0.9 |
| 3.46 to 3.70 | 2.0 |
| 3.70 to 3.95 | 3.1 |
| 3.95 to 4.20 | 4.1 |
| 4.20 to 4.44 | 6.0 |
| 4.44 to 4.69 | 8.7 |
| 4.69 to 4.94 | 3.0 |

| Mean free path up to (nm) | Share of the particle conductivity |
| --- | --- |
| 0.12 | 0.7% |
| 0.24 | 4.4% |
| 0.48 | 19.1% |
| 0.96 | 48.5% |
| 1.9 | 76.2% |
| 3.9 | 92.9% |
| 7.7 | 94.5% |
| 15 | 96.8% |

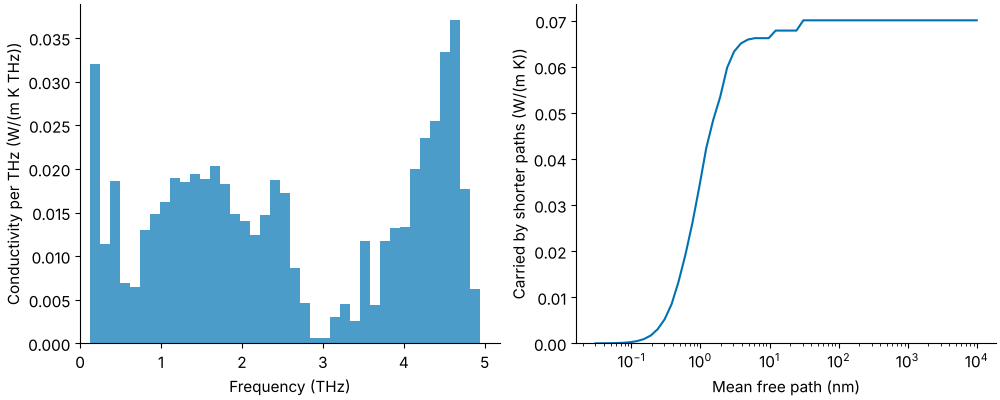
Which phonons of ordering F2-184 carry the particle part of the conductivity at 300 K, by frequency (left) and accumulated over mean free path (right). Half of it comes from under 2.3 THz, and half from paths shorter than 0.99 nm.

Walls a distance L apart add a rate of about v/L to each mode. This is the mean conductivity with them, taking the terms between branches as unchanged, beside that of an isotopically pure crystal.

| T (K) | Large crystal | L = 10 nm | L = 30 nm | L = 100 nm | L = 1,000 nm | No isotopes |
| --- | --- | --- | --- | --- | --- | --- |
| 100 | 0.463 | 0.415 | 0.440 | 0.454 | 0.462 | 0.468 |
| 300 | 0.373 | 0.364 | 0.369 | 0.371 | 0.373 | 0.374 |
| 600 | 0.310 | 0.307 | 0.308 | 0.309 | 0.310 | 0.310 |

### Convergence

At 300 K, as means over directions in W/(m K):

| Run | Wave vectors | Range of the constants (Å) | As particles | Between branches | Total |
| --- | --- | --- | --- | --- | --- |
| Main | 78 | 6.59 | 0.070 | 0.303 | 0.373 |
| Coarser mesh | 32 | 6.59 | 0.066 | 0.304 | 0.370 |
| Coarser mesh and shorter range | 32 | 5.41 | 0.089 | 0.307 | 0.396 |

The conductivity of ordering F2-184 by mesh, at 300 K in W/(m K):

| Run | Wave vectors | Of those, on the line through Γ along the cell's longest repeat | Along that repeat | Along a | Along b | Along c | Mean | Largest share of the particle part in one mode and its images |
| --- | --- | --- | --- | --- | --- | --- | --- | --- |
| Main | 78 | 1 | 0.250 | 0.402 | 0.466 | 0.251 | 0.373 | 3% |
| Second run | 108 | 3 | 0.271 | 0.416 | 0.459 | 0.274 | 0.382 | 4% |
| Third run | 306 | 3 | 0.259 | 0.401 | 0.469 | 0.260 | 0.376 | 1% |

The runs' differences give an error bar on the mean at 300 K. Where the finer mesh gives more, what a mesh misses is taken to go as its spacing.

| Source | Arithmetic | Change (W/(m K)) |
| --- | --- | --- |
| Mesh, carried on to an endless one | (0.373 − 0.370)/(∛(78/32) − 1) | 0.009 |
| Range of the constants | 0.396 − 0.370 | 0.026 |

The root of the sum of their squares is 0.028 W/(m K).

A finite mesh misses the longest sound waves, and relaxation times treat collisions that keep the crystal momentum as if they resisted the flow. Both tend to make the value too low, and leaving out four-phonon scattering and defects makes it too high.

## Ordering F2-48

The structure (60 atoms in the primitive cell) is at rest in the potential, and its harmonic constants come from a supercell of 1200 atoms.

### How anharmonic it is

Six supercells were drawn at each temperature from the harmonic phonons' own distribution of displacements, with zero-point motion and without modes under 0.3 THz. The measure is the rms of the force that the harmonic constants miss, over the rms of the whole force. The test's supercell is smaller than the phonons', and has harmonic constants of its own. Perturbation theory is taken here to be rough where that passes 0.4.

| T (K) | All atoms | Sb | Tl | Bi |
| --- | --- | --- | --- | --- |
| 100 | 0.184 | 0.160 | 0.279 | 0.232 |
| 300 | 0.302 | 0.258 | 0.453 | 0.352 |
| 600 | 0.479 | 0.379 | 0.630 | 0.637 |

### Third-order force constants

Each atom of the primitive cell was moved by ±0.03 Å along each axis, together with each atom within 6.65 Å of it, in a supercell of 300 atoms. That took 75,816 supercells. From the force F on a third atom, Φ = −[F(+,+) − F(+,−) − F(−,+) + F(−,−)]/(4h²), where h is the step. The constants were kept for the 35,886 ordered sets of three atoms, the first in the primitive cell, that all lie within that range of one another. They should not depend on the order of the three, and averaging over the orders changed them by 4.51%. They should also sum to zero over any one atom, since moving the whole crystal costs nothing. The cut-off breaks that rule slightly, and restoring it changed them by 3.70%.
